# Absorption with the atoms in motion: LuTa3SeBr22, polymorph S2

The nominal charges in LuTa3SeBr22 are Lu +3, Ta +5, Se +4 and Br -1.

## Absorption with the atoms in motion, of LuTa3SeBr22 in polymorph S2

Structure: S2 (P1), 27 atoms

Displacing a supercell's atoms lets light drive transitions that the static crystal forbids, by momentum or by symmetry, and it shifts and smears the allowed ones. So the independent-particle spectrum of the main supercell of 81 atoms, from the calculation of the gap against temperature, is compared at rest and as displaced for 300 K. Each is VASP's, in r²SCAN+rVV10 at the held density, on a 3×3×2 mesh of 9 distinct wave vectors, with Gaussians of 0.1 eV. It is used up to 6.07 eV, within which the empty bands cover every transition. The density comes from one wave vector and the mesh need not have the crystal's symmetry, so directions that should be alike can differ a little.

### At rest

The least gap on the mesh is 2.0651 eV. VASP printed these diagonal components:

```
  frequency dependent IMAGINARY DIELECTRIC FUNCTION (independent particle, no local field effects) density-density
     E(ev)      X         Y         Z
    1.000000    0.000000    0.000000    0.000000
    1.100000    0.000000    0.000000    0.000000
    1.200000    0.000000    0.000000    0.000000
    1.300000    0.000000    0.000000    0.000000
    1.400000    0.000000    0.000000    0.000000
    1.500000    0.000000    0.000000    0.000000
    1.600000    0.000000    0.000000    0.000000
    1.700000    0.000000    0.000000    0.000000
    1.800000    0.000000    0.000000    0.000000
    1.900000    0.000125    0.000045    0.000052
    2.000000    0.008335    0.001709    0.002531
    2.100000    0.124261    0.018572    0.032298
    2.200000    0.545214    0.087963    0.145056
    2.300000    1.223551    0.245748    0.303855
    2.400000    2.010634    0.606149    0.523600
    2.500000    3.308131    1.608658    1.209483
    2.600000    5.714092    3.414690    2.800991
    2.700000    7.761669    5.341402    4.605386
    2.800000    9.385902    6.978407    5.854235
    2.900000   10.089573    8.134879    6.711173
    3.000000   10.365915    8.828630    7.143466
    3.100000   10.482337    9.906008    7.248505
    3.200000    9.938619   10.819366    7.042982
    3.300000    8.781577    9.931882    6.617980
    3.400000    8.108971    8.554987    5.906886
    3.500000    7.440357    7.066806    5.188261
    3.600000    6.316626    5.832140    4.983172
    3.700000    5.401424    5.285441    4.823754
    3.800000    4.825167    4.972406    4.541703
    3.900000    4.344909    4.434875    4.178193
    4.000000    3.830168    3.981672    3.887135
    4.100000    3.181397    3.331908    3.631627
    4.200000    2.552807    2.691879    3.465688
    4.300000    2.124476    2.282891    3.174407
    4.400000    1.708833    1.833627    2.775108
    4.500000    1.514782    1.594750    2.292928
    4.600000    1.406743    1.446610    2.217697
    4.700000    1.126886    1.224485    2.296192
    4.800000    0.963499    1.092368    2.125609
    4.900000    0.986358    1.228957    2.098058
    5.000000    1.070430    1.475810    2.231744
    5.100000    1.150809    1.813554    2.768066
    5.200000    1.331654    2.081942    3.290495
    5.300000    1.600413    2.379970    3.532932
    5.400000    1.973941    2.654301    3.627603
    5.500000    2.278965    2.711389    3.482532
    5.600000    2.624588    2.652272    3.178054
    5.700000    2.957527    2.528653    2.617423
    5.800000    2.868422    2.491252    2.271004
    5.900000    2.556817    2.521940    2.332525
    6.000000    2.410685    2.503171    2.479107
```

### At 300 K, pattern 1, forward

The least gap on the mesh is 1.3316 eV. VASP printed these diagonal components:

```
  frequency dependent IMAGINARY DIELECTRIC FUNCTION (independent particle, no local field effects) density-density
     E(ev)      X         Y         Z
    1.000000    0.000000    0.000000    0.000000
    1.100000    0.000001    0.000001    0.000001
    1.200000    0.000049    0.000129    0.000129
    1.300000    0.000550    0.002049    0.002330
    1.400000    0.003838    0.006973    0.008103
    1.500000    0.027836    0.017808    0.019835
    1.600000    0.069888    0.038023    0.052617
    1.700000    0.126963    0.065890    0.115588
    1.800000    0.242084    0.140589    0.244349
    1.900000    0.501995    0.273483    0.428961
    2.000000    0.956856    0.498558    0.774722
    2.100000    1.295476    0.846520    1.024398
    2.200000    1.939410    1.495137    1.439958
    2.300000    3.093163    2.398827    1.923814
    2.400000    4.979665    3.504990    2.806807
    2.500000    6.932794    4.756431    4.091765
    2.600000    7.784387    6.093609    5.025175
    2.700000    8.402517    7.477890    5.764933
    2.800000    8.820419    8.304004    6.332323
    2.900000    9.062960    8.535216    6.311017
    3.000000    8.933047    8.443484    6.167852
    3.100000    8.462678    8.080629    6.148628
    3.200000    8.378376    7.989436    6.124718
    3.300000    8.081157    7.590589    6.071427
    3.400000    7.314546    7.120803    5.904144
    3.500000    6.540602    6.662700    5.682536
    3.600000    5.806725    5.594811    5.329556
    3.700000    4.958232    4.556682    4.783965
    3.800000    4.304842    3.973026    4.098756
    3.900000    3.776017    3.583003    3.593533
    4.000000    3.373965    3.214423    3.230286
    4.100000    2.821053    2.761320    3.008272
    4.200000    2.251758    2.384328    2.781224
    4.300000    1.867127    2.016096    2.561456
    4.400000    1.611456    1.836729    2.415165
    4.500000    1.473768    1.806405    2.281484
    4.600000    1.422514    1.783652    2.284650
    4.700000    1.337552    1.726031    2.403954
    4.800000    1.286424    1.644993    2.515158
    4.900000    1.309473    1.656048    2.671511
    5.000000    1.356201    1.796874    2.788051
    5.100000    1.483503    2.026602    2.819944
    5.200000    1.673354    2.215731    2.877039
    5.300000    1.921930    2.344004    2.938413
    5.400000    2.268528    2.543825    2.785683
    5.500000    2.489054    2.631663    2.731368
    5.600000    2.558041    2.585830    2.700791
    5.700000    2.592474    2.527462    2.632529
    5.800000    2.679980    2.544246    2.600946
    5.900000    2.796595    2.581803    2.486045
    6.000000    2.629787    2.511371    2.500457
```

### At 300 K, pattern 1, reversed

The least gap on the mesh is 1.7776 eV. VASP printed these diagonal components:

```
  frequency dependent IMAGINARY DIELECTRIC FUNCTION (independent particle, no local field effects) density-density
     E(ev)      X         Y         Z
    1.000000    0.000000    0.000000    0.000000
    1.100000    0.000000    0.000000    0.000000
    1.200000    0.000000    0.000000    0.000000
    1.300000    0.000000    0.000000    0.000000
    1.400000    0.000000    0.000000    0.000000
    1.500000    0.000010    0.000009    0.000017
    1.600000    0.001116    0.000971    0.001814
    1.700000    0.018455    0.015530    0.027931
    1.800000    0.080350    0.065318    0.080731
    1.900000    0.236436    0.206333    0.138028
    2.000000    0.533579    0.366503    0.265840
    2.100000    0.836330    0.449951    0.478176
    2.200000    1.380599    0.774072    0.851838
    2.300000    2.675661    1.320400    1.404883
    2.400000    4.414020    2.236360    2.181427
    2.500000    5.913227    3.446648    2.796067
    2.600000    7.119126    4.492314    3.403391
    2.700000    8.215061    5.489855    4.030201
    2.800000    8.992780    6.615541    4.724101
    2.900000    8.686157    7.307360    5.309858
    3.000000    8.074624    7.802172    5.403770
    3.100000    7.956373    8.435498    5.424600
    3.200000    7.645467    8.458596    5.337566
    3.300000    7.184805    7.674127    5.420103
    3.400000    7.079614    6.933417    5.953194
    3.500000    6.761571    6.320342    6.171805
    3.600000    6.209289    5.940657    5.822323
    3.700000    5.380288    5.577391    5.490102
    3.800000    4.492862    4.855885    4.544760
    3.900000    3.843703    4.198555    3.747749
    4.000000    3.311891    3.448409    3.372851
    4.100000    2.870493    2.766490    3.191022
    4.200000    2.471783    2.469104    3.016889
    4.300000    2.233357    2.360339    2.986560
    4.400000    2.033072    2.172825    3.072239
    4.500000    1.814449    1.947503    3.019441
    4.600000    1.632574    1.803877    2.943849
    4.700000    1.483624    1.724933    2.838849
    4.800000    1.454610    1.719803    2.815417
    4.900000    1.498500    1.908857    2.889125
    5.000000    1.636159    2.208106    3.103768
    5.100000    1.765120    2.456372    3.242770
    5.200000    1.964292    2.639516    3.421633
    5.300000    2.239795    2.758320    3.381707
    5.400000    2.481372    2.918187    3.259886
    5.500000    2.463396    2.977014    3.220282
    5.600000    2.523138    2.827155    3.101027
    5.700000    2.760259    2.676517    2.942753
    5.800000    2.814205    2.599222    2.882564
    5.900000    2.671947    2.464966    2.895056
    6.000000    2.500733    2.388764    2.758119
```

### At 300 K, pattern 2, forward

The least gap on the mesh is 1.7032 eV. VASP printed these diagonal components:

```
  frequency dependent IMAGINARY DIELECTRIC FUNCTION (independent particle, no local field effects) density-density
     E(ev)      X         Y         Z
    1.000000    0.000000    0.000000    0.000000
    1.100000    0.000000    0.000000    0.000000
    1.200000    0.000000    0.000000    0.000000
    1.300000    0.000000    0.000000    0.000000
    1.400000    0.000000    0.000000    0.000000
    1.500000    0.000003    0.000004    0.000005
    1.600000    0.000330    0.000272    0.000374
    1.700000    0.008350    0.005769    0.006526
    1.800000    0.060841    0.040060    0.033068
    1.900000    0.256279    0.099743    0.079458
    2.000000    0.807425    0.184896    0.136009
    2.100000    1.553382    0.386082    0.278343
    2.200000    2.191725    0.796478    0.692527
    2.300000    3.308866    1.587813    1.355707
    2.400000    4.698944    2.927512    2.250390
    2.500000    5.947607    4.401807    3.115492
    2.600000    6.992985    5.443419    3.942028
    2.700000    7.837925    6.453871    4.807675
    2.800000    8.586117    7.836764    5.517770
    2.900000    8.997627    8.680181    5.724303
    3.000000    8.323697    8.365316    5.522658
    3.100000    7.713949    7.928818    5.617790
    3.200000    7.683338    7.594009    5.871101
    3.300000    7.535098    7.227272    6.008390
    3.400000    6.982798    6.630402    5.872926
    3.500000    6.463964    5.973437    5.608614
    3.600000    5.898431    5.717083    5.079070
    3.700000    5.380400    5.719144    4.577398
    3.800000    4.754494    5.392241    4.372765
    3.900000    3.968227    4.531318    4.057903
    4.000000    3.360953    3.611150    3.679682
    4.100000    2.936976    3.002622    3.352065
    4.200000    2.523148    2.700953    3.087087
    4.300000    2.099632    2.444650    2.935037
    4.400000    1.807842    2.178204    2.714173
    4.500000    1.593735    1.905566    2.524946
    4.600000    1.410340    1.694236    2.504153
    4.700000    1.300090    1.692563    2.698753
    4.800000    1.365938    1.805626    2.833062
    4.900000    1.539072    2.007085    3.049572
    5.000000    1.728722    2.252203    3.258222
    5.100000    1.760223    2.351881    3.421114
    5.200000    1.810979    2.411721    3.495263
    5.300000    2.027373    2.553203    3.332592
    5.400000    2.221621    2.682792    3.043680
    5.500000    2.307849    2.638675    2.835084
    5.600000    2.370211    2.501262    2.795903
    5.700000    2.449155    2.532651    2.795929
    5.800000    2.569481    2.601134    2.716121
    5.900000    2.597137    2.631304    2.653466
    6.000000    2.570342    2.585963    2.616826
```

### At 300 K, pattern 2, reversed

The least gap on the mesh is 1.7892 eV. VASP printed these diagonal components:

```
  frequency dependent IMAGINARY DIELECTRIC FUNCTION (independent particle, no local field effects) density-density
     E(ev)      X         Y         Z
    1.000000    0.000000    0.000000    0.000000
    1.100000    0.000000    0.000000    0.000000
    1.200000    0.000000    0.000000    0.000000
    1.300000    0.000000    0.000000    0.000000
    1.400000    0.000000    0.000000    0.000000
    1.500000    0.000000    0.000001    0.000001
    1.600000    0.000143    0.000161    0.000235
    1.700000    0.007240    0.005832    0.006206
    1.800000    0.073258    0.039959    0.034816
    1.900000    0.229884    0.124140    0.111211
    2.000000    0.419331    0.365565    0.309698
    2.100000    0.727089    0.554728    0.658351
    2.200000    1.524723    0.948135    1.255861
    2.300000    2.785614    1.620145    2.046938
    2.400000    4.185574    2.567913    2.906207
    2.500000    5.918545    3.919003    3.941423
    2.600000    7.547419    5.333447    4.835160
    2.700000    8.063254    6.117252    5.696652
    2.800000    8.246379    6.680530    6.103098
    2.900000    8.813067    7.470220    6.424003
    3.000000    9.103999    8.218735    6.595907
    3.100000    8.948742    8.515120    6.453844
    3.200000    8.421246    8.254848    6.122052
    3.300000    7.887793    7.896377    6.045232
    3.400000    7.310577    7.405746    5.826428
    3.500000    6.482743    6.579269    5.567713
    3.600000    5.588151    5.754673    5.364532
    3.700000    4.933586    4.960966    4.870608
    3.800000    4.369422    4.327502    4.361579
    3.900000    3.933550    3.835960    3.895475
    4.000000    3.563532    3.216217    3.500059
    4.100000    3.225731    2.727631    3.142595
    4.200000    2.779924    2.339813    2.874015
    4.300000    2.259631    1.984326    2.618355
    4.400000    1.910126    1.712889    2.382283
    4.500000    1.697183    1.635998    2.363372
    4.600000    1.543783    1.620338    2.545638
    4.700000    1.522037    1.668721    2.668593
    4.800000    1.590999    1.764650    2.721670
    4.900000    1.662473    1.842726    2.837246
    5.000000    1.762197    1.979461    3.030587
    5.100000    1.891366    2.107428    3.024942
    5.200000    1.962484    2.253617    3.031207
    5.300000    2.077267    2.369216    3.045360
    5.400000    2.182026    2.507398    3.065624
    5.500000    2.362437    2.571645    3.173185
    5.600000    2.566000    2.629355    3.024937
    5.700000    2.733301    2.619957    2.735311
    5.800000    2.788138    2.563837    2.642392
    5.900000    2.762619    2.609580    2.647827
    6.000000    2.688469    2.640160    2.591749
```

### The onset and the weight

VASP's data file has the same curves more finely. Averaged over the three directions, over steps of 0.02 eV, and over each pair of arrangements, they are:

```
E (eV), at rest, pattern 1, pattern 2
1.22 0.0000 0.0001 0.0000
1.24 0.0000 0.0002 0.0000
1.26 0.0000 0.0003 0.0000
1.28 0.0000 0.0006 0.0000
1.30 0.0000 0.0008 0.0000
1.32 0.0000 0.0012 0.0000
1.34 0.0000 0.0016 0.0000
1.36 0.0000 0.0020 0.0000
1.38 0.0000 0.0025 0.0000
1.40 0.0000 0.0032 0.0000
1.42 0.0000 0.0040 0.0000
1.44 0.0000 0.0050 0.0000
1.46 0.0000 0.0065 0.0000
1.48 0.0000 0.0085 0.0000
1.50 0.0000 0.0109 0.0000
1.52 0.0000 0.0138 0.0000
1.54 0.0000 0.0169 0.0000
1.56 0.0000 0.0202 0.0000
1.58 0.0000 0.0237 0.0001
1.60 0.0000 0.0274 0.0003
1.62 0.0000 0.0317 0.0006
1.64 0.0000 0.0369 0.0011
1.66 0.0000 0.0434 0.0022
1.68 0.0000 0.0516 0.0039
1.70 0.0000 0.0619 0.0067
1.72 0.0000 0.0742 0.0110
1.74 0.0000 0.0886 0.0169
1.76 0.0000 0.1048 0.0248
1.78 0.0000 0.1227 0.0349
1.80 0.0000 0.1424 0.0472
1.82 0.0000 0.1643 0.0617
1.84 0.0000 0.1896 0.0787
1.86 0.0000 0.2194 0.0987
1.88 0.0000 0.2552 0.1223
1.90 0.0001 0.2980 0.1504
1.92 0.0002 0.3473 0.1837
1.94 0.0005 0.4016 0.2227
1.96 0.0010 0.4581 0.2672
1.98 0.0022 0.5135 0.3168
2.00 0.0043 0.5658 0.3707
2.02 0.0080 0.6142 0.4280
2.04 0.0143 0.6604 0.4883
2.06 0.0241 0.7078 0.5518
2.08 0.0386 0.7606 0.6195
2.10 0.0588 0.8225 0.6935
2.12 0.0856 0.8961 0.7764
2.14 0.1194 0.9823 0.8705
2.16 0.1600 1.0810 0.9779
2.18 0.2070 1.1918 1.0996
2.20 0.2597 1.3142 1.2358
2.22 0.3176 1.4488 1.3861
2.24 0.3800 1.5966 1.5499
2.26 0.4467 1.7596 1.7269
2.28 0.5172 1.9394 1.9166
2.30 0.5913 2.1373 2.1182
2.32 0.6690 2.3531 2.3306
2.34 0.7510 2.5856 2.5520
2.36 0.8391 2.8322 2.7808
2.38 0.9365 3.0896 3.0158
2.40 1.0481 3.3541 3.2565
2.42 1.1800 3.6223 3.5032
2.44 1.3393 3.8905 3.7565
2.46 1.5330 4.1549 4.0156
2.48 1.7670 4.4112 4.2783
2.50 2.0449 4.6552 4.5403
2.52 2.3673 4.8834 4.7961
2.54 2.7307 5.0946 5.0406
2.56 3.1278 5.2903 5.2703
2.58 3.5475 5.4746 5.4837
2.60 3.9763 5.6530 5.6815
2.62 4.4010 5.8306 5.8656
2.64 4.8105 6.0109 6.0379
2.66 5.1979 6.1947 6.1997
2.68 5.5609 6.3800 6.3520
2.70 5.9017 6.5630 6.4957
2.72 6.2251 6.7390 6.6324
2.74 6.5363 6.9037 6.7648
2.76 6.8382 7.0533 6.8959
2.78 7.1296 7.1850 7.0281
2.80 7.4046 7.2968 7.1617
2.82 7.6543 7.3871 7.2940
2.84 7.8705 7.4550 7.4192
2.86 8.0494 7.5008 7.5300
2.88 8.1934 7.5263 7.6195
2.90 8.3109 7.5347 7.6832
2.92 8.4123 7.5304 7.7202
2.94 8.5066 7.5184 7.7335
2.96 8.5987 7.5028 7.7286
2.98 8.6899 7.4864 7.7118
3.00 8.7792 7.4709 7.6882
3.02 8.8664 7.4570 7.6612
3.04 8.9527 7.4448 7.6320
3.06 9.0396 7.4344 7.6005
3.08 9.1272 7.4257 7.5664
3.10 9.2116 7.4180 7.5296
3.12 9.2848 7.4101 7.4904
3.14 9.3361 7.3994 7.4496
3.16 9.3544 7.3829 7.4080
3.18 9.3316 7.3577 7.3662
3.20 9.2643 7.3216 7.3244
3.22 9.1542 7.2737 7.2830
3.24 9.0074 7.2150 7.2416
3.26 8.8333 7.1480 7.1988
3.28 8.6420 7.0762 7.1525
3.30 8.4439 7.0039 7.0994
3.32 8.2470 6.9348 7.0365
3.34 8.0564 6.8717 6.9616
3.36 7.8738 6.8156 6.8745
3.38 7.6975 6.7653 6.7767
3.40 7.5235 6.7175 6.6712
3.42 7.3468 6.6671 6.5611
3.44 7.1633 6.6089 6.4491
3.46 6.9707 6.5385 6.3367
3.48 6.7700 6.4539 6.2246
3.50 6.5653 6.3559 6.1126
3.52 6.3638 6.2477 6.0009
3.54 6.1731 6.1333 5.8898
3.56 5.9997 6.0168 5.7800
3.58 5.8462 5.9003 5.6723
3.60 5.7115 5.7838 5.5672
3.62 5.5912 5.6652 5.4644
3.64 5.4798 5.5416 5.3639
3.66 5.3730 5.4107 5.2654
3.68 5.2695 5.2712 5.1687
3.70 5.1707 5.1241 5.0738
3.72 5.0791 4.9719 4.9804
3.74 4.9964 4.8179 4.8876
3.76 4.9217 4.6659 4.7936
3.78 4.8512 4.5188 4.6969
3.80 4.7793 4.3789 4.5960
3.82 4.7009 4.2470 4.4906
3.84 4.6134 4.1232 4.3810
3.86 4.5177 4.0066 4.2680
3.88 4.4181 3.8961 4.1530
3.90 4.3197 3.7907 4.0371
3.92 4.2271 3.6900 3.9216
3.94 4.1416 3.5935 3.8078
3.96 4.0615 3.5011 3.6969
3.98 3.9823 3.4120 3.5903
4.00 3.8992 3.3254 3.4890
4.02 3.8083 3.2400 3.3936
4.04 3.7087 3.1549 3.3042
4.06 3.6021 3.0699 3.2202
4.08 3.4918 2.9856 3.1407
4.10 3.3819 2.9033 3.0648
4.12 3.2754 2.8246 2.9916
4.14 3.1742 2.7509 2.9208
4.16 3.0787 2.6827 2.8517
4.18 2.9887 2.6201 2.7841
4.20 2.9038 2.5628 2.7175
4.22 2.8234 2.5100 2.6515
4.24 2.7470 2.4613 2.5856
4.26 2.6734 2.4163 2.5198
4.28 2.6008 2.3751 2.4545
4.30 2.5270 2.3377 2.3904
4.32 2.4498 2.3039 2.3285
4.34 2.3679 2.2732 2.2696
4.36 2.2818 2.2446 2.2146
4.38 2.1934 2.2173 2.1639
4.40 2.1062 2.1902 2.1179
4.42 2.0243 2.1629 2.0766
4.44 1.9512 2.1354 2.0398
4.46 1.8895 2.1080 2.0073
4.48 1.8399 2.0817 1.9786
4.50 1.8014 2.0574 1.9537
4.52 1.7718 2.0358 1.9323
4.54 1.7484 2.0175 1.9147
4.56 1.7285 2.0024 1.9010
4.58 1.7096 1.9898 1.8916
4.60 1.6902 1.9785 1.8867
4.62 1.6688 1.9675 1.8865
4.64 1.6445 1.9559 1.8908
4.66 1.6164 1.9435 1.8992
4.68 1.5844 1.9309 1.9110
4.70 1.5491 1.9193 1.9252
4.72 1.5117 1.9098 1.9411
4.74 1.4746 1.9035 1.9579
4.76 1.4407 1.9008 1.9754
4.78 1.4132 1.9018 1.9939
4.80 1.3945 1.9063 2.0138
4.82 1.3861 1.9143 2.0360
4.84 1.3881 1.9260 2.0611
4.86 1.3988 1.9422 2.0895
4.88 1.4163 1.9632 2.1215
4.90 1.4380 1.9892 2.1565
4.92 1.4623 2.0193 2.1937
4.94 1.4887 2.0519 2.2318
4.96 1.5182 2.0852 2.2691
4.98 1.5523 2.1176 2.3040
5.00 1.5932 2.1481 2.3349
5.02 1.6424 2.1771 2.3612
5.04 1.7003 2.2056 2.3827
5.06 1.7659 2.2349 2.3999
5.08 1.8370 2.2660 2.4139
5.10 1.9108 2.2991 2.4261
5.12 1.9840 2.3337 2.4379
5.14 2.0541 2.3685 2.4502
5.16 2.1194 2.4025 2.4637
5.18 2.1793 2.4348 2.4785
5.20 2.2345 2.4651 2.4942
5.22 2.2868 2.4938 2.5103
5.24 2.3384 2.5210 2.5261
5.26 2.3912 2.5472 2.5411
5.28 2.4467 2.5726 2.5549
5.30 2.5045 2.5973 2.5674
5.32 2.5633 2.6215 2.5788
5.34 2.6203 2.6450 2.5891
5.36 2.6725 2.6678 2.5989
5.38 2.7167 2.6896 2.6082
5.40 2.7513 2.7094 2.6172
5.42 2.7764 2.7264 2.6256
5.44 2.7937 2.7395 2.6332
5.46 2.8060 2.7481 2.6396
5.48 2.8157 2.7521 2.6446
5.50 2.8242 2.7519 2.6480
5.52 2.8312 2.7483 2.6501
5.54 2.8353 2.7420 2.6510
5.56 2.8350 2.7340 2.6507
5.58 2.8292 2.7251 2.6496
5.60 2.8180 2.7160 2.6479
5.62 2.8019 2.7076 2.6461
5.64 2.7817 2.7004 2.6445
5.66 2.7580 2.6949 2.6436
5.68 2.7310 2.6911 2.6436
5.70 2.7010 2.6887 2.6444
5.72 2.6687 2.6875 2.6456
5.74 2.6352 2.6871 2.6468
5.76 2.6022 2.6872 2.6474
5.78 2.5712 2.6873 2.6473
5.80 2.5438 2.6868 2.6468
5.82 2.5207 2.6849 2.6465
5.84 2.5021 2.6806 2.6467
5.86 2.4877 2.6734 2.6476
5.88 2.4773 2.6629 2.6491
5.90 2.4706 2.6492 2.6502
5.92 2.4672 2.6327 2.6499
5.94 2.4662 2.6139 2.6470
5.96 2.4663 2.5932 2.6404
5.98 2.4661 2.5712 2.6299
6.00 2.4642 2.5482 2.6154
6.02 2.4598 2.5248 2.5974
6.04 2.4531 2.5021 2.5768
```

Each is summed from zero, a row standing for 0.01 eV on either side, and the table gives the photon energy by which the area reaches each value. Areas are used since the mesh leaves spikes in the curve itself.

| Area under ε₂ from zero (eV) | Reached at rest by (eV) | At 300 K, pattern 1 (eV) | At 300 K, pattern 2 (eV) | Shift (meV) |
| --- | --- | --- | --- | --- |
| 0.01 | 2.168 | 1.741 | 1.888 | −354 ± 73 |
| 0.03 | 2.240 | 1.871 | 1.980 | −315 ± 54 |
| 0.1 | 2.358 | 2.032 | 2.115 | −284 ± 42 |
| 0.3 | 2.507 | 2.233 | 2.276 | −253 ± 21 |
| 1 | 2.686 | 2.479 | 2.499 | −197 ± 10 |
| 3 | 2.954 | 2.811 | 2.826 | −136 ± 8 |

The area in each window, in eV, shows how the motion changes the absorption there.

| Window (eV) | At rest | At 300 K |
| --- | --- | --- |
| 1.0 to 1.5 | 0.0000 | 0.0004 ± 0.0004 |
| 1.5 to 2.0 | 0.0001 | 0.0583 ± 0.0216 |
| 2.0 to 2.5 | 0.2863 | 0.9920 ± 0.0243 |
| 2.5 to 3.0 | 3.1091 | 3.3232 ± 0.0020 |
| 3.0 to 3.5 | 4.2234 | 3.5485 ± 0.0074 |
| 3.5 to 4.0 | 2.5164 | 2.3990 ± 0.0080 |
| 4.0 to 4.5 | 1.3748 | 1.2821 ± 0.0161 |
| 4.5 to 5.0 | 0.7738 | 0.9990 ± 0.0115 |
| 5.0 to 5.5 | 1.1624 | 1.2570 ± 0.0037 |
| 5.5 to 6.0 | 1.3182 | 1.3314 ± 0.0085 |

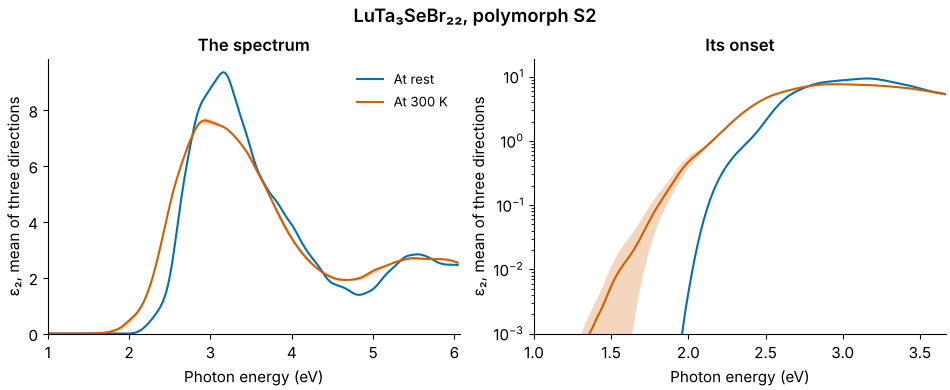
The imaginary part of the permittivity in a supercell of 81 atoms, at rest and displaced as at 300 K, on a linear and a logarithmic scale. The shading spans the two pairs of arrangements. Both curves have the same Gaussian smearing of 0.1 eV.

### Limits

The mesh's least gap at rest is 2.07 eV, against 2.06 eV at the wave vectors where the gap's shift is followed. A mesh this coarse can leave false peaks in either curve, and no finer one was tried.

The smallest areas can follow the smearing's tail and each arrangement's outermost levels, whose least gaps on the mesh are 1.33, 1.78, 1.70 and 1.79 eV. Those depend on the supercell's size, so these shifts aren't the gap's.

Electrons and holes don't interact, the gap is that of r²SCAN+rVV10, and spin–orbit coupling, thermal expansion and polar waves longer than the supercell are left out.

The bars are half the difference between two pairs of arrangements, and at least one in the last digit. They cover sampling alone, and two pairs can agree by chance.

The displacements are those of PET-MAD's harmonic phonons, and DFT's restoring work on them is 1.09 times the harmonic one.

### Wall time and hardware

VASP, r²SCAN+rVV10, self-consistent density and optical spectrum of a supercell of 81 atoms: 46 min of wall time in one run, on 60 virtual x86-64 CPUs of shared hosts, with one rank on each or on every other one
VASP, r²SCAN+rVV10, self-consistent density and optical spectrum of a supercell of 81 atoms: a median of 64 min of wall time each (52 to 66 over 4 runs, to the nearest minute), on 16 virtual x86-64 CPUs of shared hosts
